# Carrier masses: Bi3SbW3I32, polymorph S8

The bands are VASP's, in r²SCAN, with a Hubbard U where the polymorph has one.

The nominal charges in Bi3SbW3I32 are Bi +3, Sb +5, W +6 and I -1.

## Carrier masses of Bi3SbW3I32 (S8)

The values are those of state S8, which stands for the polymorph.

### The bands

The cell, in Å, is the one relaxed in r²SCAN+rVV10, with 39 atoms. Tensors below are in its Cartesian frame, directions in square brackets are the nearest short multiples of its vectors, within 8°, and k-points are fractions of its reciprocal vectors.

```
   11.7632    -0.0272    -0.0731
    5.8548    10.2170     0.0092
    2.3752     5.1961    13.3962
```

The density was found in r²SCAN without spin–orbit coupling, in VASP, with plane waves to 500 eV on a 3×3×2 mesh. rVV10, which serves the forces, is left out.

VASP printed these iterations, with the energy, its change and the residuals:

```
       N       E                     dE             d eps       ncg     rms          rms(c)
DAV:   1    -0.115962133891E+04   -0.11596E+04   -0.11710E+01  5750   0.139E+01    0.561E+01
DAV:   2    -0.115974506581E+04   -0.12373E+00   -0.14939E+01  5240   0.101E+01    0.262E+01
DAV:   3    -0.116658761825E+04   -0.68426E+01   -0.34904E+01  5620   0.147E+01    0.393E+01
DAV:   4    -0.115735221760E+04    0.92354E+01   -0.99371E+00  5260   0.850E+00    0.937E+00
DAV:   5    -0.115587497707E+04    0.14772E+01   -0.33688E+00  5990   0.523E+00    0.510E+00
DAV:   6    -0.115600125221E+04   -0.12628E+00   -0.12225E+00  5840   0.249E+00    0.380E+00
DAV:   7    -0.115601286676E+04   -0.11615E-01   -0.17350E-01  5975   0.119E+00    0.331E+00
DAV:   8    -0.115596302823E+04    0.49839E-01   -0.58908E-02  5800   0.651E-01    0.125E+00
DAV:   9    -0.115596871650E+04   -0.56883E-02   -0.43046E-02  5720   0.545E-01    0.945E-01
DAV:  10    -0.115595958037E+04    0.91361E-02   -0.26042E-02  5080   0.312E-01    0.531E-01
DAV:  11    -0.115596057756E+04   -0.99718E-03   -0.82239E-03  6140   0.247E-01    0.498E-01
DAV:  12    -0.115596086359E+04   -0.28603E-03   -0.81311E-04  5090   0.848E-02    0.558E-01
DAV:  13    -0.115596091664E+04   -0.53049E-04   -0.50432E-05  2900   0.592E-02    0.368E-01
DAV:  14    -0.115596086788E+04    0.48758E-04   -0.90161E-04  5670   0.815E-02    0.337E-01
DAV:  15    -0.115596071353E+04    0.15435E-03   -0.45071E-04  4135   0.566E-02    0.399E-01
DAV:  16    -0.115596074862E+04   -0.35092E-04   -0.56696E-05  2380   0.497E-02    0.364E-01
DAV:  17    -0.115596072152E+04    0.27103E-04   -0.23787E-05  2220   0.587E-02    0.349E-01
DAV:  18    -0.115596065727E+04    0.64244E-04   -0.14299E-04  3090   0.530E-02    0.100E-01
DAV:  19    -0.115596066281E+04   -0.55384E-05   -0.67388E-05  2190   0.856E-02
   1 F= -.11559607E+04 E0= -.11559607E+04  d E =-.223573E-17
```

Transport needs the bands' slopes within a few kT of each edge, which a uniform mesh smooths over where a valley is narrow. So the levels were found on a 4×4×4 mesh, and its spacing was then halved, up to three times, wherever a band bends sharply near an edge. That gave 140 distinct k-points, 36 of them on the uniform mesh. 30 valence and 9 conduction bands come within 1.2 eV of the edges, and BoltzTraP2 fitted each by a Fourier series that reaches 99 Å in real space. The density, the levels and the fit took 5647 s on 60 CPUs (Intel Xeon).

These are the levels in eV that VASP returned at those k-points, beginning with the nearest to either edge. V1 is the highest valence level and C1 the lowest conduction level.

| k | V3 | V2 | V1 | C1 | C2 | C3 |
| --- | --- | --- | --- | --- | --- | --- |
| (0, 0.5, 0.5) | 2.1017 | 2.1892 | 2.2499 | 2.6573 | 2.9440 | 2.9693 |
| (0, 0, 0.5) | 2.1827 | 2.2167 | 2.3505 | 2.7893 | 2.9825 | 3.0169 |
| (0, 0, 0.375) | 2.1800 | 2.2155 | 2.3494 | 2.7893 | 2.9811 | 3.0151 |
| (0, 0.5, 0.375) | 2.0991 | 2.1809 | 2.2507 | 2.6593 | 2.9459 | 2.9726 |
| (0, 0, 0.25) | 2.1715 | 2.2135 | 2.3464 | 2.7897 | 2.9775 | 3.0107 |
| (0.5, 0.5, 0.5) | 2.0613 | 2.1646 | 2.2848 | 2.6623 | 2.9291 | 2.9853 |
| (0.5, 0, 0.5) | 2.0514 | 2.0991 | 2.2549 | 2.6633 | 2.9147 | 2.9763 |
| (0, 0.5, 0.25) | 2.0914 | 2.1649 | 2.2478 | 2.6642 | 2.9494 | 2.9791 |
| (0.5, 0.5, 0.375) | 2.0608 | 2.1650 | 2.2848 | 2.6642 | 2.9274 | 2.9854 |
| (0.5, 0, 0.375) | 2.0562 | 2.1061 | 2.2543 | 2.6644 | 2.9112 | 2.9747 |
| (0, 0, 0.125) | 2.1586 | 2.2118 | 2.3432 | 2.7907 | 2.9732 | 3.0069 |
| (0, 0, 0) | 2.1504 | 2.2111 | 2.3418 | 2.7913 | 2.9712 | 3.0056 |
| (0.5, 0, 0.25) | 2.0719 | 2.1237 | 2.2481 | 2.6669 | 2.9035 | 2.9710 |
| (0.125, 0.125, −0.375) | 2.1391 | 2.1775 | 2.3403 | 2.8166 | 2.9466 | 3.0039 |
| (0.125, 0.125, −0.25) | 2.1300 | 2.1776 | 2.3392 | 2.8160 | 2.9426 | 3.0077 |
| (0.5, 0.5, 0.25) | 2.0525 | 2.1641 | 2.2846 | 2.6689 | 2.9236 | 2.9861 |
| (0, 0.5, 0.125) | 2.0783 | 2.1544 | 2.2397 | 2.6694 | 2.9524 | 2.9826 |
| (0.5, 0, 0.125) | 2.0988 | 2.1429 | 2.2314 | 2.6694 | 2.8972 | 2.9674 |
| (0.125, 0.125, 0.5) | 2.1447 | 2.1799 | 2.3386 | 2.8170 | 2.9487 | 3.0035 |
| (0.5, 0, 0) | 2.1156 | 2.1534 | 2.2173 | 2.6705 | 2.8951 | 2.9660 |
| (0, 0.5, 0) | 2.0676 | 2.1523 | 2.2348 | 2.6715 | 2.9535 | 2.9833 |
| (0.125, 0.125, −0.125) | 2.1201 | 2.1786 | 2.3355 | 2.8169 | 2.9377 | 3.0122 |
| (0.125, 0.125, 0.375) | 2.1477 | 2.1817 | 2.3353 | 2.8167 | 2.9484 | 3.0064 |
| (0.5, 0.5, 0.125) | 2.0437 | 2.1600 | 2.2842 | 2.6741 | 2.9214 | 2.9867 |
| (0.125, 0.125, 0.25) | 2.1446 | 2.1811 | 2.3323 | 2.8171 | 2.9442 | 3.0110 |
| (0.125, 0.125, 0) | 2.1142 | 2.1793 | 2.3320 | 2.8186 | 2.9351 | 3.0151 |
| (0.5, 0.5, 0) | 2.0457 | 2.1571 | 2.2840 | 2.6764 | 2.9213 | 2.9866 |
| (0.125, 0.125, 0.125) | 2.1296 | 2.1801 | 2.3309 | 2.8185 | 2.9381 | 3.0147 |
| (0.125, −0.375, −0.25) | 2.0826 | 2.1680 | 2.2468 | 2.6872 | 2.9017 | 2.9300 |
| (0.125, −0.375, −0.375) | 2.0715 | 2.1737 | 2.2515 | 2.6893 | 2.9004 | 2.9279 |
| (0.25, 0.25, −0.25) | 2.0978 | 2.1240 | 2.3176 | 2.8232 | 2.8851 | 3.0038 |
| (0.125, −0.375, −0.125) | 2.0834 | 2.1556 | 2.2343 | 2.6906 | 2.9046 | 2.9313 |
| (0.5, 0.375, 0.5) | 2.0687 | 2.1518 | 2.2713 | 2.6923 | 2.8735 | 2.9429 |
| (0.375, −0.125, 0.125) | 2.0827 | 2.1401 | 2.2206 | 2.6933 | 2.8758 | 2.9216 |
| (0.375, −0.125, 0.25) | 2.0613 | 2.1261 | 2.2354 | 2.6936 | 2.8820 | 2.9258 |
| (0.5, 0.375, 0.375) | 2.0832 | 2.1619 | 2.2676 | 2.6936 | 2.8817 | 2.9426 |
| (0.25, 0.25, 0.5) | 2.0938 | 2.1494 | 2.3143 | 2.8136 | 2.9029 | 2.9965 |
| (0.5, 0.375, −0.375) | 2.0533 | 2.1410 | 2.2741 | 2.6949 | 2.8666 | 2.9428 |
| (0.125, 0.5, 0.375) | 2.0854 | 2.1849 | 2.2369 | 2.6950 | 2.8914 | 2.9329 |
| (0.125, 0.5, 0.5) | 2.0848 | 2.1887 | 2.2347 | 2.6950 | 2.8922 | 2.9299 |
| (0.125, −0.375, 0.5) | 2.0666 | 2.1669 | 2.2491 | 2.6954 | 2.9022 | 2.9265 |
| (0.375, −0.125, 0) | 2.1049 | 2.1456 | 2.2112 | 2.6956 | 2.8727 | 2.9176 |
| (0.375, −0.125, 0.375) | 2.0519 | 2.1127 | 2.2454 | 2.6956 | 2.8893 | 2.9261 |
| (0.375, 0.5, 0.375) | 2.0633 | 2.1716 | 2.2671 | 2.6961 | 2.8703 | 2.9413 |
| (0.25, 0.25, 0) | 2.1008 | 2.1498 | 2.3107 | 2.8146 | 2.8900 | 3.0176 |
| (0.125, −0.375, 0) | 2.0640 | 2.1469 | 2.2263 | 2.6976 | 2.9070 | 2.9310 |
| (0.5, 0.375, 0.25) | 2.0805 | 2.1648 | 2.2653 | 2.6977 | 2.8861 | 2.9420 |
| (0.375, 0.5, 0.5) | 2.0553 | 2.1739 | 2.2645 | 2.6978 | 2.8768 | 2.9386 |
| (0.125, 0.5, −0.375) | 2.0868 | 2.1757 | 2.2372 | 2.6984 | 2.8948 | 2.9298 |
| (0.375, −0.125, 0.5) | 2.0479 | 2.1029 | 2.2538 | 2.6984 | 2.8921 | 2.9232 |
| (0.125, 0.5, 0.25) | 2.0840 | 2.1743 | 2.2346 | 2.6985 | 2.8929 | 2.9362 |
| (0.375, 0.5, 0.25) | 2.0634 | 2.1663 | 2.2685 | 2.6992 | 2.8660 | 2.9427 |
| (0.375, −0.125, −0.125) | 2.0964 | 2.1319 | 2.2296 | 2.6993 | 2.8727 | 2.9169 |
| (0.5, 0.375, −0.25) | 2.0501 | 2.1358 | 2.2737 | 2.6998 | 2.8655 | 2.9427 |
| (0.25, 0.25, 0.25) | 2.0946 | 2.1745 | 2.3077 | 2.8056 | 2.9089 | 3.0080 |
| (0.375, −0.125, −0.375) | 2.0480 | 2.1055 | 2.2580 | 2.7009 | 2.8865 | 2.9206 |
| (0.375, −0.125, −0.25) | 2.0633 | 2.1193 | 2.2506 | 2.7015 | 2.8776 | 2.9186 |
| (0.125, −0.375, 0.375) | 2.0676 | 2.1526 | 2.2446 | 2.7018 | 2.9055 | 2.9266 |
| (0.5, 0.375, 0.125) | 2.0610 | 2.1579 | 2.2655 | 2.7020 | 2.8845 | 2.9415 |
| (0.5, 0.125, 0.5) | 2.0817 | 2.0996 | 2.2310 | 2.7025 | 2.8828 | 2.9126 |
| (0.375, 0.5, −0.375) | 2.0530 | 2.1703 | 2.2643 | 2.7026 | 2.8829 | 2.9361 |
| (0.125, 0.5, −0.25) | 2.0844 | 2.1575 | 2.2364 | 2.7035 | 2.8975 | 2.9319 |
| (0.125, −0.375, 0.125) | 2.0533 | 2.1408 | 2.2308 | 2.7036 | 2.9081 | 2.9295 |
| (0.125, 0.5, 0.125) | 2.0846 | 2.1666 | 2.2245 | 2.7037 | 2.8954 | 2.9372 |
| (0.5, 0.125, −0.375) | 2.0812 | 2.0938 | 2.2319 | 2.7037 | 2.8836 | 2.9132 |
| (0.5, 0.375, −0.125) | 2.0504 | 2.1373 | 2.2707 | 2.7039 | 2.8710 | 2.9421 |
| (0.5, 0.375, 0) | 2.0532 | 2.1457 | 2.2675 | 2.7046 | 2.8787 | 2.9414 |
| (0.5, 0.125, 0.375) | 2.0823 | 2.1190 | 2.2303 | 2.7047 | 2.8772 | 2.9115 |
| (0.125, −0.375, 0.25) | 2.0617 | 2.1418 | 2.2387 | 2.7052 | 2.9077 | 2.9278 |
| (0.375, 0.5, 0.125) | 2.0541 | 2.1585 | 2.2674 | 2.7053 | 2.8667 | 2.9422 |
| (0.125, 0.5, −0.125) | 2.0795 | 2.1498 | 2.2284 | 2.7073 | 2.8986 | 2.9341 |
| (0.5, 0.125, −0.25) | 2.0857 | 2.1012 | 2.2322 | 2.7073 | 2.8791 | 2.9120 |
| (0.125, 0.5, 0) | 2.0816 | 2.1583 | 2.2204 | 2.7074 | 2.8977 | 2.9360 |
| (0.375, 0.5, −0.25) | 2.0609 | 2.1606 | 2.2653 | 2.7075 | 2.8852 | 2.9352 |
| (0, 0.375, 0.25) | 2.0933 | 2.1931 | 2.2397 | 2.7079 | 2.9455 | 2.9731 |
| (0.5, 0.125, 0.25) | 2.0865 | 2.1410 | 2.2223 | 2.7087 | 2.8718 | 2.9097 |
| (0.375, 0.5, 0) | 2.0583 | 2.1499 | 2.2664 | 2.7098 | 2.8734 | 2.9396 |
| (0, 0.375, 0.125) | 2.0948 | 2.1777 | 2.2297 | 2.7102 | 2.9514 | 2.9779 |
| (0.375, 0.5, −0.125) | 2.0672 | 2.1501 | 2.2659 | 2.7104 | 2.8816 | 2.9365 |
| (0.5, 0.125, −0.125) | 2.0975 | 2.1180 | 2.2252 | 2.7108 | 2.8739 | 2.9090 |
| (0, 0.375, 0.375) | 2.0910 | 2.2037 | 2.2372 | 2.7115 | 2.9400 | 2.9700 |
| (0.375, 0.375, 0.375) | 2.0913 | 2.1681 | 2.2897 | 2.7117 | 2.9234 | 2.9914 |
| (0.375, 0.375, −0.25) | 2.0759 | 2.1352 | 2.2963 | 2.7234 | 2.9151 | 2.9867 |
| (0.5, 0.125, 0.125) | 2.1047 | 2.1501 | 2.2080 | 2.7120 | 2.8702 | 2.9073 |
| (0.375, 0.375, −0.375) | 2.0787 | 2.1407 | 2.2959 | 2.7188 | 2.9205 | 2.9818 |
| (0.5, 0.125, 0) | 2.1135 | 2.1360 | 2.2107 | 2.7127 | 2.8712 | 2.9066 |
| (0.375, 0.375, 0.25) | 2.0877 | 2.1748 | 2.2881 | 2.7135 | 2.9176 | 2.9999 |
| (0.375, 0.375, −0.125) | 2.0703 | 2.1394 | 2.2945 | 2.7254 | 2.9092 | 2.9969 |
| (0.375, 0.375, 0.5) | 2.0854 | 2.1537 | 2.2931 | 2.7140 | 2.9239 | 2.9843 |
| (0, 0.125, −0.375) | 2.1636 | 2.1833 | 2.2934 | 2.8422 | 2.9473 | 3.0096 |
| (0, 0.125, −0.25) | 2.1491 | 2.1853 | 2.2916 | 2.8447 | 2.9427 | 3.0099 |
| (0.375, 0.375, 0) | 2.0632 | 2.1530 | 2.2915 | 2.7235 | 2.9061 | 3.0054 |
| (0, 0.375, 0) | 2.0886 | 2.1611 | 2.2226 | 2.7170 | 2.9547 | 2.9807 |
| (0.375, 0, 0.375) | 2.0664 | 2.1386 | 2.2279 | 2.7172 | 2.9193 | 2.9704 |
| (0.375, 0, 0.25) | 2.0717 | 2.1575 | 2.2181 | 2.7178 | 2.9114 | 2.9684 |
| (0, 0.375, 0.5) | 2.0845 | 2.1960 | 2.2335 | 2.7184 | 2.9401 | 2.9713 |
| (0.375, 0.375, 0.125) | 2.0750 | 2.1686 | 2.2889 | 2.7184 | 2.9096 | 3.0061 |
| (0, 0.125, 0.5) | 2.1779 | 2.1811 | 2.2895 | 2.8379 | 2.9490 | 3.0060 |
| (0.375, 0, 0.5) | 2.0669 | 2.1180 | 2.2363 | 2.7203 | 2.9247 | 2.9711 |
| (0.375, 0, 0.125) | 2.0808 | 2.1693 | 2.2044 | 2.7220 | 2.9062 | 2.9654 |
| (0, 0.125, −0.125) | 2.1359 | 2.1864 | 2.2857 | 2.8451 | 2.9378 | 3.0039 |
| (0, 0.375, −0.125) | 2.0759 | 2.1456 | 2.2294 | 2.7239 | 2.9549 | 2.9810 |
| (0, 0.375, −0.375) | 2.0761 | 2.1692 | 2.2371 | 2.7245 | 2.9460 | 2.9755 |
| (0, 0.125, 0.375) | 2.1773 | 2.1903 | 2.2834 | 2.8342 | 2.9449 | 3.0019 |
| (0.375, 0, −0.375) | 2.0725 | 2.1064 | 2.2446 | 2.7254 | 2.9231 | 2.9691 |
| (0, 0.375, −0.25) | 2.0700 | 2.1474 | 2.2365 | 2.7268 | 2.9519 | 2.9794 |
| (0, 0.125, 0) | 2.1394 | 2.1860 | 2.2812 | 2.8431 | 2.9335 | 2.9969 |
| (0.375, 0, 0) | 2.1009 | 2.1515 | 2.2130 | 2.7275 | 2.9053 | 2.9623 |
| (0, 0.125, 0.25) | 2.1736 | 2.1913 | 2.2804 | 2.8345 | 2.9371 | 2.9982 |
| (0, 0.125, 0.125) | 2.1623 | 2.1863 | 2.2802 | 2.8387 | 2.9323 | 2.9955 |
| (0.375, 0, −0.25) | 2.0803 | 2.1124 | 2.2463 | 2.7297 | 2.9157 | 2.9648 |
| (0.375, 0, −0.125) | 2.0946 | 2.1270 | 2.2345 | 2.7306 | 2.9085 | 2.9618 |
| (0.125, 0, 0.25) | 2.1554 | 2.1838 | 2.2735 | 2.8516 | 2.9474 | 2.9918 |
| (0.125, 0, 0.125) | 2.1469 | 2.1733 | 2.2720 | 2.8506 | 2.9504 | 2.9818 |
| (0.25, −0.25, 0) | 2.0976 | 2.1319 | 2.2086 | 2.7363 | 2.8393 | 2.8924 |
| (0.125, 0, 0.375) | 2.1574 | 2.1969 | 2.2714 | 2.8520 | 2.9458 | 2.9963 |
| (0.125, 0, −0.125) | 2.1551 | 2.1767 | 2.2708 | 2.8450 | 2.9530 | 2.9715 |
| (0.125, 0, 0) | 2.1458 | 2.1716 | 2.2706 | 2.8484 | 2.9527 | 2.9724 |
| (0.125, 0, −0.25) | 2.1594 | 2.1875 | 2.2698 | 2.8436 | 2.9526 | 2.9782 |
| (0.125, 0, 0.5) | 2.1587 | 2.2028 | 2.2676 | 2.8502 | 2.9471 | 2.9942 |
| (0.125, 0, −0.375) | 2.1601 | 2.1983 | 2.2673 | 2.8462 | 2.9504 | 2.9873 |
| (0.25, −0.25, −0.25) | 2.0609 | 2.1340 | 2.2446 | 2.7429 | 2.8310 | 2.8939 |
| (0.25, −0.25, 0.25) | 2.0795 | 2.1072 | 2.2308 | 2.7543 | 2.8380 | 2.8930 |
| (0.25, −0.25, 0.5) | 2.0603 | 2.1115 | 2.2507 | 2.7604 | 2.8307 | 2.8940 |
| (0, 0.25, −0.25) | 2.0948 | 2.1386 | 2.2451 | 2.8355 | 2.9346 | 2.9807 |
| (0.25, 0.5, 0.25) | 2.0674 | 2.1678 | 2.2338 | 2.7631 | 2.8109 | 2.8976 |
| (0.25, 0.5, 0.5) | 2.0616 | 2.1954 | 2.2174 | 2.7663 | 2.8107 | 2.8953 |
| (0, 0.25, 0.5) | 2.0910 | 2.1870 | 2.2378 | 2.8394 | 2.9153 | 2.9804 |
| (0.5, 0.25, 0.5) | 2.0681 | 2.1499 | 2.2194 | 2.7703 | 2.7965 | 2.8938 |
| (0, 0.25, 0.25) | 2.1038 | 2.2014 | 2.2375 | 2.8213 | 2.9140 | 2.9797 |
| (0.5, 0.25, 0.25) | 2.0815 | 2.1628 | 2.2177 | 2.7719 | 2.8096 | 2.8880 |
| (0.25, 0, −0.25) | 2.0988 | 2.1446 | 2.2359 | 2.8448 | 2.9319 | 2.9511 |
| (0, 0.25, 0) | 2.1078 | 2.1557 | 2.2332 | 2.8179 | 2.9345 | 2.9800 |
| (0.5, 0.25, −0.25) | 2.0712 | 2.1318 | 2.2222 | 2.7765 | 2.7997 | 2.8907 |
| (0.25, 0.5, 0) | 2.0911 | 2.1563 | 2.2201 | 2.7787 | 2.8122 | 2.8940 |
| (0.5, 0.25, 0) | 2.0921 | 2.1316 | 2.2219 | 2.7790 | 2.8108 | 2.8830 |
| (0.25, 0.5, −0.25) | 2.0717 | 2.1729 | 2.2225 | 2.7804 | 2.8132 | 2.8922 |
| (0.25, 0, 0) | 2.1010 | 2.1452 | 2.2215 | 2.8425 | 2.9192 | 2.9584 |
| (0.25, 0, 0.5) | 2.0933 | 2.1672 | 2.2190 | 2.8331 | 2.9343 | 2.9692 |
| (0.25, 0, 0.25) | 2.0990 | 2.1820 | 2.2092 | 2.8298 | 2.9208 | 2.9752 |

BoltzTraP2 returned 2.3505 eV for the valence band's top and 2.6576 eV for the conduction band's bottom. Their difference is a gap of 0.307 eV, against 0.390 eV in the run that relaxed the cell, which had rVV10 and other settings. A semilocal gap is too narrow, and a hybrid functional widens it by mixing in exact exchange. In separate runs in our DFT code, the dielectric-dependent hybrid of r²SCAN made this state's gap 0.302 eV wider than r²SCAN did, so for transport the two sides were moved that much further apart. That matters only for carriers that heat excites across it, and leaves the masses as they are.

A series can swing between its points, so 40 further k-points beside the edges were calculated and kept out of the fit:

| k | V1 calculated | V1 fitted | C1 calculated | C1 fitted |
| --- | --- | --- | --- | --- |
| (0.01, −0.007, 0.011) | 2.3399 | 2.3399 | 2.7927 | 2.7930 |
| (0.052, 0.039, −0.028) | 2.3391 | 2.3380 | 2.7967 | 2.7979 |
| (−0.024, 0.024, 0.071) | 2.3287 | 2.3283 | 2.7989 | 2.8006 |
| (0.014, 0.102, −0.057) | 2.3088 | 2.3074 | 2.8232 | 2.8280 |
| (0.01, −0.007, 0.261) | 2.3452 | 2.3458 | 2.7919 | 2.7927 |
| (0.052, 0.039, 0.222) | 2.3413 | 2.3414 | 2.7967 | 2.7984 |
| (−0.024, 0.024, 0.321) | 2.3333 | 2.3319 | 2.7959 | 2.7966 |
| (0.014, 0.102, 0.193) | 2.3072 | 2.3049 | 2.8169 | 2.8199 |
| (0.01, −0.007, −0.489) | 2.3485 | 2.3483 | 2.7905 | 2.7908 |
| (0.052, 0.039, 0.472) | 2.3465 | 2.3456 | 2.7954 | 2.7968 |
| (−0.024, 0.024, −0.429) | 2.3373 | 2.3372 | 2.7994 | 2.8017 |
| (0.014, 0.102, 0.443) | 2.3144 | 2.3125 | 2.8164 | 2.8186 |
| (0.01, 0.493, 0.261) | 2.2481 | 2.2479 | 2.6636 | 2.6636 |
| (0.052, −0.461, 0.222) | 2.2435 | 2.2430 | 2.6726 | 2.6717 |
| (−0.024, −0.476, 0.321) | 2.2478 | 2.2482 | 2.6700 | 2.6681 |
| (0.014, −0.398, 0.193) | 2.2361 | 2.2367 | 2.7050 | 2.7033 |
| (0.01, 0.493, −0.489) | 2.2495 | 2.2495 | 2.6582 | 2.6580 |
| (0.052, −0.461, 0.472) | 2.2493 | 2.2494 | 2.6628 | 2.6616 |
| (−0.024, −0.476, −0.429) | 2.2480 | 2.2479 | 2.6631 | 2.6621 |
| (0.014, −0.398, 0.443) | 2.2401 | 2.2395 | 2.6978 | 2.6959 |
| (0.26, 0.243, −0.489) | 2.3129 | 2.3123 | 2.8129 | 2.8135 |
| (0.302, 0.289, 0.472) | 2.3043 | 2.3031 | 2.7770 | 2.7821 |
| (0.227, 0.274, −0.429) | 2.3137 | 2.3134 | 2.8212 | 2.8173 |
| (0.264, 0.352, 0.443) | 2.2867 | 2.2835 | 2.7779 | 2.7775 |
| (0.26, 0.243, −0.239) | 2.3154 | 2.3149 | 2.8223 | 2.8225 |
| (0.302, 0.289, −0.278) | 2.3085 | 2.3074 | 2.7872 | 2.7937 |
| (0.227, 0.274, −0.179) | 2.3142 | 2.3141 | 2.8244 | 2.8220 |
| (0.264, 0.352, −0.307) | 2.2955 | 2.2921 | 2.7891 | 2.7912 |
| (−0.49, −0.007, 0.261) | 2.2503 | 2.2503 | 2.6682 | 2.6679 |
| (−0.448, 0.039, 0.222) | 2.2488 | 2.2491 | 2.6754 | 2.6745 |
| (0.476, 0.024, 0.321) | 2.2465 | 2.2463 | 2.6707 | 2.6699 |
| (−0.486, 0.102, 0.193) | 2.2257 | 2.2243 | 2.6919 | 2.6912 |
| (−0.49, −0.007, −0.489) | 2.2543 | 2.2543 | 2.6643 | 2.6640 |
| (−0.448, 0.039, 0.472) | 2.2555 | 2.2556 | 2.6701 | 2.6688 |
| (0.476, 0.024, −0.429) | 2.2524 | 2.2523 | 2.6707 | 2.6693 |
| (−0.486, 0.102, 0.443) | 2.2421 | 2.2410 | 2.6858 | 2.6842 |
| (−0.49, 0.493, −0.489) | 2.2844 | 2.2846 | 2.6627 | 2.6624 |
| (−0.448, −0.461, 0.472) | 2.2857 | 2.2862 | 2.6709 | 2.6694 |
| (0.476, −0.476, −0.429) | 2.2816 | 2.2822 | 2.6661 | 2.6644 |
| (−0.486, −0.398, 0.443) | 2.2811 | 2.2824 | 2.6828 | 2.6794 |

Over all the bands, weighted by how near each level is to its edge, the root mean square miss is 2.2 meV. The series doesn't overshoot the calculated edges.

### Valleys and band edges

A valley is a minimum of a band's distance from the gap. Minima with a barrier of under 15 meV between them count as one valley, which is placed at a point of symmetry if it holds one, and its depth is that of its lowest point. These lie within 0.3 eV of their edge. Copies are those that symmetry makes, less any that are joined in that way, and more copies or bands hold more carriers at the same energy.

| Carriers | k | Depth (eV) | Copies | Bands |
| --- | --- | --- | --- | --- |
| holes | (0, 0, 0.5) | 0.000 | 1 | 1 |
| holes | (0.5, 0, 0.5) | 0.092 | 1 | 1 |
| holes | (0, 0, 0.5) | 0.134 | 1 | 1 |
| holes | (0.056, 0.333, 0.361) | 0.138 | 2 | 1 |
| holes | (0, 0, 0.5) | 0.161 | 1 | 1 |
| holes | (0, 0, 0) | 0.234 | 1 | 1 |
| holes | (0.5, 0, 0) | 0.235 | 1 | 1 |
| holes | (0, 0, 0) | 0.269 | 1 | 1 |
| holes | (0.111, 0, 0.083) | 0.295 | 2 | 1 |
| electrons | (0, 0.5, 0.5) | 0.000 | 1 | 1 |
| electrons | (0.5, 0.5, 0.5) | 0.005 | 1 | 1 |
| electrons | (0.5, 0, 0.5) | 0.006 | 1 | 1 |
| electrons | (0, 0, 0.5) | 0.132 | 1 | 1 |
| electrons | (−0.361, 0.312, 0.028) | 0.181 | 2 | 1 |

The highest valence band is 0.15 eV wide among the calculated points, and the lowest conduction band 0.19 eV.

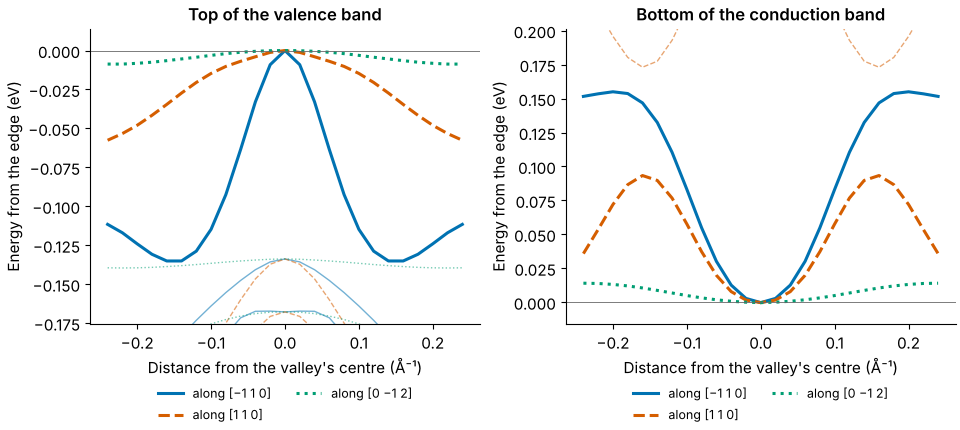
The interpolated bands of Bi3SbW3I32 (S8) near each edge, in r²SCAN, along the three principal axes of that side's conductivity. Thick lines are the band at the edge, and thin ones any of the next three that come into view. The two panels have their own scales.

The band at the holes' edge, in eV from that edge, through k = (0, 0, 0.5):

| Distance (Å⁻¹) | Along [−1 1 0] | Along [1 1 0] | Along [0 −1 2] |
| --- | --- | --- | --- |
| −0.24 | −0.1116 | −0.0576 | −0.0087 |
| −0.22 | −0.1170 | −0.0533 | −0.0087 |
| −0.20 | −0.1241 | −0.0480 | −0.0082 |
| −0.18 | −0.1308 | −0.0416 | −0.0075 |
| −0.16 | −0.1351 | −0.0346 | −0.0065 |
| −0.14 | −0.1351 | −0.0273 | −0.0054 |
| −0.12 | −0.1288 | −0.0205 | −0.0043 |
| −0.10 | −0.1148 | −0.0147 | −0.0031 |
| −0.08 | −0.0925 | −0.0102 | −0.0020 |
| −0.06 | −0.0635 | −0.0069 | −0.0011 |
| −0.04 | −0.0329 | −0.0040 | −0.0005 |
| −0.02 | −0.0091 | −0.0012 | −0.0001 |
| 0.00 | 0.0000 | 0.0000 | 0.0000 |
| 0.02 | −0.0091 | −0.0012 | −0.0001 |
| 0.04 | −0.0329 | −0.0040 | −0.0005 |
| 0.06 | −0.0635 | −0.0069 | −0.0011 |
| 0.08 | −0.0925 | −0.0102 | −0.0020 |
| 0.10 | −0.1148 | −0.0147 | −0.0031 |
| 0.12 | −0.1288 | −0.0205 | −0.0043 |
| 0.14 | −0.1351 | −0.0273 | −0.0054 |
| 0.16 | −0.1351 | −0.0346 | −0.0065 |
| 0.18 | −0.1308 | −0.0416 | −0.0075 |
| 0.20 | −0.1241 | −0.0480 | −0.0082 |
| 0.22 | −0.1170 | −0.0533 | −0.0087 |
| 0.24 | −0.1116 | −0.0576 | −0.0087 |

Its rise is its mean move away from the gap at ±0.04 Å⁻¹, and a parabola has m/mₑ = 3.81 eV Å² × k² over that rise. These masses are the fitted series' at this one point, and the next section's average over all the warm carriers. A rise that is smaller than the fit's miss of 2.2 meV gives only a rough one.

| Along | Rise (meV) | Mass (mₑ) |
| --- | --- | --- |
| [−1 1 0] | 32.90 | 0.19 |
| [1 1 0] | 4.00 | 1.5 |
| [0 −1 2] | 0.50 | 12 |

The band at the electrons' edge, in eV from that edge, through k = (0, 0.5, 0.5):

| Distance (Å⁻¹) | Along [−1 1 0] | Along [1 1 0] | Along [0 −1 2] |
| --- | --- | --- | --- |
| −0.24 | 0.1516 | 0.0358 | 0.0140 |
| −0.22 | 0.1535 | 0.0536 | 0.0138 |
| −0.20 | 0.1550 | 0.0720 | 0.0131 |
| −0.18 | 0.1537 | 0.0866 | 0.0120 |
| −0.16 | 0.1468 | 0.0933 | 0.0105 |
| −0.14 | 0.1324 | 0.0897 | 0.0087 |
| −0.12 | 0.1104 | 0.0767 | 0.0068 |
| −0.10 | 0.0831 | 0.0576 | 0.0049 |
| −0.08 | 0.0548 | 0.0372 | 0.0032 |
| −0.06 | 0.0301 | 0.0198 | 0.0018 |
| −0.04 | 0.0126 | 0.0078 | 0.0007 |
| −0.02 | 0.0028 | 0.0016 | 0.0000 |
| 0.00 | −0.0003 | −0.0003 | −0.0003 |
| 0.02 | 0.0028 | 0.0016 | 0.0000 |
| 0.04 | 0.0126 | 0.0078 | 0.0007 |
| 0.06 | 0.0301 | 0.0198 | 0.0018 |
| 0.08 | 0.0548 | 0.0372 | 0.0032 |
| 0.10 | 0.0831 | 0.0576 | 0.0049 |
| 0.12 | 0.1104 | 0.0767 | 0.0068 |
| 0.14 | 0.1324 | 0.0897 | 0.0087 |
| 0.16 | 0.1468 | 0.0933 | 0.0105 |
| 0.18 | 0.1537 | 0.0866 | 0.0120 |
| 0.20 | 0.1550 | 0.0720 | 0.0131 |
| 0.22 | 0.1535 | 0.0536 | 0.0138 |
| 0.24 | 0.1516 | 0.0358 | 0.0140 |

Its rises and masses are found in the same way. A rise that is smaller than the fit's miss gives only a rough mass.

| Along | Rise (meV) | Mass (mₑ) |
| --- | --- | --- |
| [−1 1 0] | 12.90 | 0.47 |
| [1 1 0] | 8.10 | 0.75 |
| [0 −1 2] | 1.00 | 6.1 |

### Effective masses

The mass that counts for conduction averages over every valley and band that the carriers occupy. With one time τ between collisions, σ = ne²τ/m, so the calculated σ/τ and n give the tensor 1/m without any knowledge of τ.

For holes at 300 K, BoltzTraP2 returned these densities and conductivities, with σ/τ in 10¹⁶ S/(m s):

| Fermi level into the band (eV) | Holes per cm³ | xx | xy | xz | yy | yz | zz |
| --- | --- | --- | --- | --- | --- | --- | --- |
| −0.230 | 1.04×10¹⁶ | 0.0239 | −0.0286 | −0.0001 | 0.0484 | 0.0003 | 0.0007 |
| −0.210 | 2.26×10¹⁶ | 0.0519 | −0.0621 | −0.0003 | 0.1050 | 0.0007 | 0.0015 |
| −0.190 | 4.90×10¹⁶ | 0.1124 | −0.1345 | −0.0006 | 0.2276 | 0.0014 | 0.0032 |
| −0.170 | 1.06×10¹⁷ | 0.2436 | −0.2914 | −0.0013 | 0.4931 | 0.0031 | 0.0069 |
| −0.150 | 2.30×10¹⁷ | 0.5275 | −0.6312 | −0.0028 | 1.0679 | 0.0067 | 0.0149 |
| −0.130 | 4.99×10¹⁷ | 1.1412 | −1.3657 | −0.0060 | 2.3108 | 0.0145 | 0.0323 |
| −0.110 | 1.08×10¹⁸ | 2.4635 | −2.9486 | −0.0130 | 4.9902 | 0.0313 | 0.0698 |
| −0.090 | 2.33×10¹⁸ | 5.2931 | −6.3377 | −0.0277 | 10.7299 | 0.0675 | 0.1505 |
| −0.070 | 4.99×10¹⁸ | 11.2597 | −13.4927 | −0.0583 | 22.8617 | 0.1446 | 0.3224 |
| −0.050 | 1.06×10¹⁹ | 23.4676 | −28.1687 | −0.1181 | 47.8066 | 0.3056 | 0.6829 |
| −0.030 | 2.20×10¹⁹ | 47.0147 | −56.6194 | −0.2215 | 96.4029 | 0.6276 | 1.4152 |
| −0.010 | 4.39×10¹⁹ | 87.8981 | −106.4950 | −0.3523 | 182.3880 | 1.2180 | 2.8363 |
| +0.010 | 8.28×10¹⁹ | 148.2250 | −181.3040 | −0.3696 | 313.4300 | 2.1408 | 5.4644 |

Between those rows, the 1.0×10¹⁷ holes per cm³ of a net doping of 10¹⁷ have this σ/τ, in the same unit:

```
    0.2292    -0.2742    -0.0012
   -0.2742     0.4640     0.0029
   -0.0012     0.0029     0.0065
```

Dividing by ne²/mₑ = 0.2818, also in that unit, gives 1/m in 1/mₑ:

```
    0.813    -0.973    -0.004
   -0.973     1.646     0.010
   -0.004     0.010     0.023
```

Its principal masses are 0.44 along [−1 1 0], 5.8 along [1 1 0] and over 30 along [0 −1 2]. The conductivity mass of grains side by side is their harmonic mean, 1.21 mₑ. The Fermi level lies 0.172 eV from the edge, inside the gap, where one parabolic band of free electrons would hold 3.29×10¹⁶ per cm³. The density-of-states mass is therefore (1.00×10¹⁷/3.29×10¹⁶)^(2/3) = 2.10 mₑ.

With four different tenths of the k-points left out of the fit, though never the two at the edges, the conductivity mass is 1.209, 1.230, 1.232 and 1.223. Its largest change, 0.023 mₑ, is taken as the error from the sampling.

For electrons at 300 K, BoltzTraP2 returned these densities and conductivities, with σ/τ in 10¹⁶ S/(m s):

| Fermi level into the band (eV) | Electrons per cm³ | xx | xy | xz | yy | yz | zz |
| --- | --- | --- | --- | --- | --- | --- | --- |
| −0.239 | 1.04×10¹⁶ | 0.0444 | −0.0044 | −0.0006 | 0.0498 | −0.0001 | 0.0006 |
| −0.219 | 2.26×10¹⁶ | 0.0963 | −0.0095 | −0.0014 | 0.1080 | −0.0002 | 0.0013 |
| −0.199 | 4.90×10¹⁶ | 0.2087 | −0.0207 | −0.0030 | 0.2341 | −0.0004 | 0.0029 |
| −0.179 | 1.06×10¹⁷ | 0.4523 | −0.0449 | −0.0066 | 0.5073 | −0.0008 | 0.0063 |
| −0.159 | 2.30×10¹⁷ | 0.9799 | −0.0972 | −0.0143 | 1.0991 | −0.0017 | 0.0137 |
| −0.139 | 4.98×10¹⁷ | 2.1218 | −0.2105 | −0.0310 | 2.3799 | −0.0036 | 0.0297 |
| −0.119 | 1.08×10¹⁸ | 4.5885 | −0.4555 | −0.0669 | 5.1470 | −0.0077 | 0.0641 |
| −0.099 | 2.33×10¹⁸ | 9.8969 | −0.9837 | −0.1441 | 11.1019 | −0.0163 | 0.1378 |
| −0.079 | 5.00×10¹⁸ | 21.2249 | −2.1155 | −0.3079 | 23.8126 | −0.0340 | 0.2941 |
| −0.059 | 1.06×10¹⁹ | 44.9790 | −4.5093 | −0.6478 | 50.4784 | −0.0679 | 0.6166 |
| −0.039 | 2.21×10¹⁹ | 93.0476 | −9.4402 | −1.3210 | 104.5010 | −0.1237 | 1.2492 |
| −0.019 | 4.44×10¹⁹ | 183.9400 | −19.1010 | −2.5457 | 206.9450 | −0.1880 | 2.3820 |
| +0.001 | 8.37×10¹⁹ | 336.9810 | −36.4841 | −4.4857 | 380.6430 | −0.1956 | 4.1480 |

Between those rows, the 1.0×10¹⁷ electrons per cm³ of a net doping of 10¹⁷ have this σ/τ, in the same unit:

```
    0.4259    -0.0422    -0.0062
   -0.0422     0.4777    -0.0007
   -0.0062    -0.0007     0.0060
```

Dividing by ne²/mₑ = 0.2818, also in that unit, gives 1/m in 1/mₑ:

```
    1.511    -0.150    -0.022
   -0.150     1.695    -0.003
   -0.022    -0.003     0.021
```

Its principal masses are 0.56 along [−1 1 0], 0.70 along [1 1 0] and over 30 along [0 −1 2]. The conductivity mass of grains side by side is their harmonic mean, 0.929 mₑ. The Fermi level lies 0.181 eV from the edge, inside the gap, where one parabolic band of free electrons would hold 2.32×10¹⁶ per cm³. The density-of-states mass is therefore (1.00×10¹⁷/2.32×10¹⁶)^(2/3) = 2.65 mₑ.

With four different tenths of the k-points left out of the fit, though never the two at the edges, the conductivity mass is 0.9386, 0.9772, 0.9303 and 0.9563. Its largest change, 0.048 mₑ, is taken as the error from the sampling. BoltzTraP2's four fits and sums, for both carriers, took 11 s on 4 CPUs (AMD EPYC).

Hotter carriers reach further from the edge, where a band is no longer a parabola and other valleys begin:

| Carriers | T (K) | Lightest | Middle | Heaviest | Conductivity mass | Density-of-states mass |
| --- | --- | --- | --- | --- | --- | --- |
| holes | 300 | 0.437 | 5.84 | over 30 | 1.21 | 2.10 |
| holes | 600 | 1.12 | 10.0 | over 30 | 2.93 | 2.50 |
| holes | 900 | 2.23 | 12.3 | over 30 | 5.36 | 2.76 |
| electrons | 300 | 0.562 | 0.700 | over 30 | 0.929 | 2.65 |
| electrons | 600 | 0.841 | 1.11 | over 30 | 1.42 | 2.53 |
| electrons | 900 | 1.24 | 1.65 | over 30 | 2.11 | 2.49 |

### The undoped crystal

A band holds carriers as N = 2(m kT/2πħ²)^(3/2) levels at its edge would, with m the density-of-states mass above. Heat then excites nᵢ = √(N_c N_v) exp(−E_g/2kT) of each kind. The gap is 0.307 + 0.302 = 0.609 eV, with the correction from the dielectric-dependent hybrid of r²SCAN, and is kept at its value for atoms at rest. Hybrids differ in how much exact exchange they mix in, and so in the gap. In the calculation of this polymorph's optics, HSE06 widens it by 0.589 − 0.306 = 0.283 eV. That would multiply nᵢ at 300 K by exp((0.302 − 0.283) eV/2kT), which is about 1.4. That the two agree doesn't bound the gap's error.

| T (K) | N_c (per cm³) | N_v (per cm³) | E_g/2kT | nᵢ (per cm³) | Fermi level above the valence top (eV) |
| --- | --- | --- | --- | --- | --- |
| 300 | 1.08×10²⁰ | 7.63×10¹⁹ | 11.78 | 6.96×10¹⁴ | 0.300 |
| 600 | 2.86×10²⁰ | 2.81×10²⁰ | 5.89 | 7.84×10¹⁷ | 0.304 |
| 900 | 5.12×10²⁰ | 5.99×10²⁰ | 3.93 | 1.09×10¹⁹ | 0.311 |

### The Hall effect

With one kind of carrier alone, a Hall measurement gives n/r in place of the carriers' density n. With one time between collisions, the factor r is 1 for a single parabolic band, and departs from it where bands are warped or where light and heavy carriers conduct together. The sums were taken on a mesh of 49×55×45. For each carrier, S is the sum of v²(−∂f/∂E) along an axis, in 1/mₑ, and A is that of the slopes times the band's curvature in the plane of two axes, in 1/mₑ². For a field along axis 3, r₃ = A₁₂/(S₁S₂), and likewise for the others. None is given where the carriers would have to move along an axis with a mass over 3, since they would hop. A time that changes with energy would raise r. The fit and these sums took 10 s on 16 CPUs (AMD EPYC).

For electrons, axes 1, 2 and 3 lie along [−1 1 0], [1 1 0] and [0 −1 2].

| T (K) | Per cm³ | S₁ | S₂ | S₃ | A₂₃ | A₁₃ | A₁₂ | r₃ |
| --- | --- | --- | --- | --- | --- | --- | --- | --- |
| 300 | 10¹⁷ | 1.779 | 1.428 | 0.02080 | 0.02091 | 0.02929 | 2.485 | 0.98 |
| 300 | 10¹⁹ | 1.771 | 1.419 | 0.02030 | 0.01970 | 0.02808 | 2.463 | 0.98 |
| 300 | 10²⁰ | 1.684 | 1.322 | 0.01683 | 0.01036 | 0.01891 | 2.221 | 1.00 |
| 600 | 10¹⁷ | 1.189 | 0.9047 | 0.01236 | 0.003719 | 0.008528 | 1.317 | 1.22 |
| 600 | 10¹⁹ | 1.182 | 0.8979 | 0.01225 | 0.003497 | 0.008259 | 1.301 | 1.23 |
| 600 | 10²⁰ | 1.111 | 0.8364 | 0.01136 | 0.001774 | 0.006080 | 1.165 | 1.25 |
| 900 | 10¹⁷ | 0.8119 | 0.6091 | 0.008665 | 6.495×10⁻⁴ | 0.002961 | 0.7758 | 1.57 |
| 900 | 10¹⁹ | 0.8072 | 0.6054 | 0.008616 | 5.939×10⁻⁴ | 0.002874 | 0.7685 | 1.57 |
| 900 | 10²⁰ | 0.7660 | 0.5724 | 0.008195 | 1.555×10⁻⁴ | 0.002152 | 0.7051 | 1.61 |

### Limits

A mass's error bar is its largest change when a tenth of the k-points is left out of the fit. That covers the sampling alone, and not the functional or the model. Along [1 1 0] and [0 −1 2] the holes' mass is over 3, so their motion that way would be by hopping, and band transport's values along it aren't to be believed. Along [0 −1 2] the electrons' mass is over 3, so their motion that way would be by hopping, and band transport's values along it aren't to be believed. Spin–orbit coupling is left out of S8, though heavy elements make up much of a band edge in the run that relaxed the cell, so that side's mass is uncertain. No Boltzmann mobility is given. The least direct gap is under 0.5 eV in the r²SCAN+rVV10 run that relaxed the cell, so the lightest mass is probably too small. Whether the crystal can be doped is a question for its defects.
